# Charges and bonding: Sn5PbCO4, polymorph S52

The nominal charges in Sn5PbCO4 are Sn +2, Pb +2, C -4 and O -2.

It is one ordered structure, in space group P1.

Bader's analysis divides space at the surfaces across which the electron density has no gradient, so that each nucleus has a basin. The basins were found in the density of all electrons, rebuilt from the projector-augmented waves, with the weights of Yu and Trinkle in critic2. The smooth valence density was then added up in them, since a grid can't resolve the cusps at the nuclei.

The cell has 44 atoms, and these vectors in Å, which fix the axes x, y and z and all fractional coordinates: a₁ = (7.4756, 0.0001, -0.0011); a₂ = (0.1520, 9.0395, 0.0005); a₃ = (0.7192, 3.1859, 13.7957). The density is that of r²SCAN+rVV10 in VASP at 600 eV, on a 5×4×3 mesh of k-points, and is tabulated on a grid of 108×144×216 points.

```
       N       E                     dE             d eps       ncg     rms          rms(c)
DAV:   1    -0.878264578745E+03   -0.87826E+03   -0.17031E+01 31496   0.733E+01    0.501E+00
DAV:   2    -0.875968769021E+03    0.22958E+01   -0.95725E+00 32768   0.387E+01    0.263E+00
DAV:   3    -0.875776123504E+03    0.19265E+00   -0.23369E+00 32952   0.302E+01    0.168E+00
DAV:   4    -0.875826825201E+03   -0.50702E-01   -0.12195E+00 32760   0.168E+01    0.107E+00
DAV:   5    -0.875844046971E+03   -0.17222E-01   -0.26194E-01 31512   0.677E+00    0.553E-01
DAV:   6    -0.875846059033E+03   -0.20121E-02   -0.70844E-02 33216   0.323E+00    0.279E-01
DAV:   7    -0.875846156232E+03   -0.97199E-04   -0.23779E-02 30328   0.204E+00    0.198E-01
DAV:   8    -0.875846938567E+03   -0.78233E-03   -0.11436E-02 30464   0.120E+00    0.181E-01
DAV:   9    -0.875846892069E+03    0.46498E-04   -0.14994E-03 31288   0.581E-01    0.128E-01
DAV:  10    -0.875846364982E+03    0.52709E-03   -0.10752E-03 26704   0.542E-01    0.545E-02
DAV:  11    -0.875846180892E+03    0.18409E-03   -0.62642E-04 28728   0.261E-01    0.412E-02
DAV:  12    -0.875846121266E+03    0.59626E-04   -0.42941E-05 14520   0.120E-01    0.238E-02
DAV:  13    -0.875846120360E+03    0.90583E-06   -0.15918E-04 20368   0.114E-01    0.105E-02
DAV:  14    -0.875846093613E+03    0.26747E-04   -0.38924E-05 14792   0.103E-01    0.557E-03
DAV:  15    -0.875846091469E+03    0.21438E-05   -0.10625E-05 12208   0.727E-02
   1 F= -.87584609E+03 E0= -.87583565E+03  d E =-.208809E-01
```

This is critic2's table, with the atoms in order of atomic number. Volumes are in bohr³, each of 0.14818 Å³. The last column has the valence electrons in each basin, and the columns cp, ncp and mult, which label the sites, aren't used. Nor are Pop and Lap, the sums of the whole density and its Laplacian, which the cusps spoil.

```
* Integrated atomic properties
# Integrable properties 1 to 4
# Id   cp   ncp   Name  Z   mult     Volume            Pop             Lap          electrons
  1    1    1      C    6   --   2.20515167E+01  3.68645189E+00 -1.20799405E-01  1.68140819E+00
  2    2    2      C    6   --   2.06160795E+01  3.66171984E+00  5.32489903E-02  1.66826748E+00
  3    3    3      C    6   --   2.35738108E+01  3.72070431E+00  2.85133081E-01  1.69304919E+00
  4    4    4      C    6   --   2.17086017E+01  3.65624704E+00  1.50570234E-01  1.65895027E+00
  5    5    5      O    8   --   9.25613935E+01  9.25881837E+00  1.65298751E-01  7.29342763E+00
  6    6    6      O    8   --   9.41358947E+01  9.30743810E+00  1.72998761E-01  7.28264143E+00
  7    7    7      O    8   --   1.04065996E+02  9.35315500E+00  8.57432567E-01  7.29667687E+00
  8    8    8      O    8   --   1.03508637E+02  9.29435633E+00  1.76119857E-01  7.27775977E+00
  9    9    9      O    8   --   1.04502439E+02  9.27589968E+00  3.33402542E-01  7.30094649E+00
  10   10   10     O    8   --   8.27520040E+01  9.21868157E+00  5.16362222E-01  7.25919020E+00
  11   11   11     O    8   --   1.04182555E+02  9.26820661E+00 -1.45568177E+00  7.28894116E+00
  12   12   12     O    8   --   1.02818831E+02  9.34631386E+00 -1.98651025E-01  7.32238133E+00
  13   13   13     O    8   --   9.48409449E+01  9.25326579E+00  1.88523854E-01  7.27476868E+00
  14   14   14     O    8   --   9.72221669E+01  9.32335996E+00 -5.09693254E+00  7.26952369E+00
  15   15   15     O    8   --   9.63204437E+01  9.29360731E+00 -1.74009935E-01  7.29981005E+00
  16   16   16     O    8   --   1.06424528E+02  9.26238518E+00 -4.74215971E-01  7.29704688E+00
  17   17   17     O    8   --   9.92548542E+01  9.29902778E+00 -8.58932995E-01  7.30479326E+00
  18   18   18     O    8   --   9.30864597E+01  9.26279869E+00  4.84653519E-02  7.29771298E+00
  19   19   19     O    8   --   9.60448017E+01  9.37420776E+00 -3.24378685E-01  7.30004353E+00
  20   20   20     O    8   --   9.35593688E+01  9.43934742E+00 -3.97613746E-01  7.30933251E+00
  21   21   21     Sn   50  --   1.64566840E+02  4.67475940E+01 -3.95893184E-01  1.26043488E+01
  22   22   22     Sn   50  --   1.86918476E+02  4.68730184E+01  1.92958449E-01  1.26022832E+01
  23   23   23     Sn   50  --   1.53284692E+02  4.68097302E+01  1.97691550E-01  1.26319841E+01
  24   24   24     Sn   50  --   1.58256327E+02  4.68812291E+01 -3.41779612E-01  1.26423829E+01
  25   25   25     Sn   50  --   2.05527505E+02  4.82188632E+01  1.56821246E-02  1.41000722E+01
  26   26   26     Sn   50  --   1.94798952E+02  4.81034897E+01 -5.42318910E-01  1.41094870E+01
  27   27   27     Sn   50  --   1.93618444E+02  5.26314586E+01 -4.67598805E+00  1.40407358E+01
  28   28   28     Sn   50  --   1.97214119E+02  4.89103069E+01  6.95448386E-01  1.41272069E+01
  29   29   29     Sn   50  --   2.22426076E+02  8.51033769E+01  9.96679144E+00  1.39757935E+01
  30   30   30     Sn   50  --   2.18992379E+02  4.87493405E+01  1.24110556E+00  1.39990424E+01
  31   31   31     Sn   50  --   2.13209147E+02  5.76270195E+01  2.90341912E-01  1.39953223E+01
  32   32   32     Sn   50  --   1.84801621E+02  4.73938916E+01 -1.06256753E-02  1.25976754E+01
  33   33   33     Sn   50  --   1.73812838E+02  4.68596092E+01 -1.41372348E-01  1.27135821E+01
  34   34   34     Sn   50  --   1.60621839E+02  4.75079098E+01  2.96773910E-01  1.25932230E+01
  35   35   35     Sn   50  --   1.63122018E+02  4.70172453E+01 -8.36127411E-01  1.26494971E+01
  36   36   36     Sn   50  --   1.95405778E+02  4.84026044E+01  2.54201664E-01  1.40474492E+01
  37   37   37     Sn   50  --   1.99085051E+02  4.83338238E+01 -1.10618564E+00  1.40496200E+01
  38   38   38     Sn   50  --   1.98265427E+02  4.81536093E+01 -1.29200123E-01  1.40920999E+01
  39   39   39     Sn   50  --   1.97979539E+02  4.85838531E+01  7.07224285E-01  1.40877584E+01
  40   40   40     Sn   50  --   1.87174682E+02  5.11392979E+01  2.88450258E+00  1.40858497E+01
  41   41   41     Pb   82  --   2.27645044E+02  7.71585714E+01 -2.39575554E-01  1.57899617E+01
  42   42   42     Pb   82  --   2.12005213E+02  7.50195097E+01 -7.53574836E-01  1.57833621E+01
  43   43   43     Pb   82  --   2.38440265E+02  7.68037355E+01  7.42169867E-02  1.58551500E+01
  44   44   44     Pb   82  --   1.90724346E+02  8.65793400E+01 -1.49063764E+00  1.54494461E+01
------------------------------------------------------------------------------------------------
  Sum                            6.29112795E+03  1.48916442E+03  1.57363012E-12  4.56000005E+02
```

critic2 took 11.1 s, reading the grids included, with 16 threads (Intel(R) Xeon(R) Processor @ 2.80GHz).

The basins hold 456.000 of the cell's 456 valence electrons, and fill 932.25 of its 932.25 Å³. An atom's charge is the valence count that the calculation gives it, less the electrons N in its basin. Its radius is that of a sphere of the basin's volume.

| Site | Atoms | Fractional position | Valence | N | Charge (e) | Volume (Å³) | Radius (Å) |
| --- | --- | --- | --- | --- | --- | --- | --- |
| Sn1 | 1 | 0.856 0.851 0.847 | 14 | 12.604 | +1.396 | 24.39 | 1.80 |
| Sn2 | 1 | 0.383 0.962 0.893 | 14 | 12.602 | +1.398 | 27.70 | 1.88 |
| Sn3 | 1 | 0.123 0.379 0.151 | 14 | 12.632 | +1.368 | 22.71 | 1.76 |
| Sn4 | 1 | 0.633 0.327 0.136 | 14 | 12.642 | +1.358 | 23.45 | 1.78 |
| Sn5 | 1 | 0.615 0.654 0.633 | 14 | 14.100 | -0.100 | 30.46 | 1.94 |
| Sn6 | 1 | 0.135 0.241 0.433 | 14 | 14.110 | -0.110 | 28.87 | 1.90 |
| Sn7 | 1 | 0.887 0.950 0.561 | 14 | 14.041 | -0.041 | 28.69 | 1.90 |
| Sn8 | 1 | 0.676 0.295 0.427 | 14 | 14.127 | -0.127 | 29.22 | 1.91 |
| Sn9 | 1 | 0.953 0.008 0.342 | 14 | 13.976 | +0.024 | 32.96 | 1.99 |
| Sn10 | 1 | 0.164 0.724 0.657 | 14 | 13.999 | +0.001 | 32.45 | 1.98 |
| Sn11 | 1 | 0.452 0.084 0.343 | 14 | 13.995 | +0.005 | 31.59 | 1.96 |
| Sn12 | 1 | 0.018 0.435 0.860 | 14 | 12.598 | +1.402 | 27.38 | 1.87 |
| Sn13 | 1 | 0.560 0.580 0.857 | 14 | 12.714 | +1.286 | 25.76 | 1.83 |
| Sn14 | 1 | 0.685 0.955 0.088 | 14 | 12.593 | +1.407 | 23.80 | 1.78 |
| Sn15 | 1 | 0.229 0.871 0.147 | 14 | 12.649 | +1.351 | 24.17 | 1.79 |
| Sn16 | 1 | 0.415 0.976 0.562 | 14 | 14.047 | -0.047 | 28.96 | 1.90 |
| Sn17 | 1 | 0.643 0.786 0.417 | 14 | 14.050 | -0.050 | 29.50 | 1.92 |
| Sn18 | 1 | 0.402 0.447 0.550 | 14 | 14.092 | -0.092 | 29.38 | 1.91 |
| Sn19 | 1 | 0.941 0.501 0.564 | 14 | 14.088 | -0.088 | 29.34 | 1.91 |
| Sn20 | 1 | 0.197 0.751 0.439 | 14 | 14.086 | -0.086 | 27.74 | 1.88 |
| Pb1 | 1 | 0.664 0.185 0.654 | 16 | 15.790 | +0.210 | 33.73 | 2.00 |
| Pb2 | 1 | 0.922 0.565 0.335 | 16 | 15.783 | +0.217 | 31.42 | 1.96 |
| Pb3 | 1 | 0.137 0.200 0.660 | 16 | 15.855 | +0.145 | 35.33 | 2.04 |
| Pb4 | 1 | 0.407 0.533 0.306 | 16 | 15.449 | +0.551 | 28.26 | 1.89 |
| C1 | 1 | 0.723 0.658 0.068 | 4 | 1.681 | +2.319 | 3.27 | 0.92 |
| C2 | 1 | 0.671 0.227 0.931 | 4 | 1.668 | +2.332 | 3.05 | 0.90 |
| C3 | 1 | 0.074 0.145 0.045 | 4 | 1.693 | +2.307 | 3.49 | 0.94 |
| C4 | 1 | 0.165 0.655 0.001 | 4 | 1.659 | +2.341 | 3.22 | 0.92 |
| O1 | 1 | 0.698 0.084 0.933 | 6 | 7.293 | -1.293 | 13.72 | 1.48 |
| O2 | 1 | 0.697 0.543 0.032 | 6 | 7.283 | -1.283 | 13.95 | 1.49 |
| O3 | 1 | 0.572 0.264 0.999 | 6 | 7.297 | -1.297 | 15.42 | 1.54 |
| O4 | 1 | 0.200 0.174 0.097 | 6 | 7.278 | -1.278 | 15.34 | 1.54 |
| O5 | 1 | 0.734 0.328 0.859 | 6 | 7.301 | -1.301 | 15.49 | 1.55 |
| O6 | 1 | 0.793 0.782 0.011 | 6 | 7.259 | -1.259 | 12.26 | 1.43 |
| O7 | 1 | 0.387 0.412 0.164 | 6 | 7.289 | -1.289 | 15.44 | 1.54 |
| O8 | 1 | 0.577 0.820 0.852 | 6 | 7.322 | -1.322 | 15.24 | 1.54 |
| O9 | 1 | 0.135 0.516 0.995 | 6 | 7.275 | -1.275 | 14.05 | 1.50 |
| O10 | 1 | 0.056 0.005 0.038 | 6 | 7.269 | -1.269 | 14.41 | 1.51 |
| O11 | 1 | 0.152 0.679 0.087 | 6 | 7.300 | -1.300 | 14.27 | 1.50 |
| O12 | 1 | 0.683 0.662 0.155 | 6 | 7.297 | -1.297 | 15.77 | 1.56 |
| O13 | 1 | 0.201 0.756 0.925 | 6 | 7.305 | -1.305 | 14.71 | 1.52 |
| O14 | 1 | 0.966 0.248 0.007 | 6 | 7.298 | -1.298 | 13.79 | 1.49 |
| O15 | 1 | 0.435 0.901 0.042 | 6 | 7.300 | -1.300 | 14.23 | 1.50 |
| O16 | 1 | 0.844 0.618 0.847 | 6 | 7.309 | -1.309 | 13.86 | 1.49 |

For an error bar the charges were found again in r²SCAN with lighter settings: 500 eV, a 3×3×2 mesh, a grid of 90×108×180 points and no rVV10.

```
* Integrated atomic properties
# Integrable properties 1 to 4
# Id   cp   ncp   Name  Z   mult     Volume            Pop             Lap          electrons
  1    1    1      C    6   --   2.19970665E+01  3.74614485E+00  5.66242103E-02  1.69250699E+00
  2    2    2      C    6   --   2.05667851E+01  3.64273014E+00  1.53597418E-02  1.67828297E+00
  3    3    3      C    6   --   2.35114838E+01  3.68308081E+00  1.92383854E-01  1.70139881E+00
  4    4    4      C    6   --   2.17719169E+01  3.69220354E+00 -9.87874761E-03  1.67033154E+00
  5    5    5      O    8   --   9.20177341E+01  9.50636161E+00  4.71729940E-01  7.28615318E+00
  6    6    6      O    8   --   9.39553587E+01  9.21150804E+00  2.00148450E-01  7.27598547E+00
  7    7    7      O    8   --   1.03992828E+02  9.20649365E+00 -6.59013647E-01  7.29556387E+00
  8    8    8      O    8   --   1.03268740E+02  9.26401861E+00 -2.63057770E+00  7.27507266E+00
  9    9    9      O    8   --   1.04213290E+02  9.25785324E+00 -2.13831450E-01  7.29612715E+00
  10   10   10     O    8   --   8.27134410E+01  9.17877360E+00  8.42617501E-01  7.25459273E+00
  11   11   11     O    8   --   1.04593074E+02  9.22697192E+00  1.08639530E+00  7.29178607E+00
  12   12   12     O    8   --   1.02584226E+02  9.27302575E+00 -3.82651853E-01  7.32181261E+00
  13   13   13     O    8   --   9.46885470E+01  9.33841917E+00  3.44891280E-02  7.26865224E+00
  14   14   14     O    8   --   9.73162260E+01  9.26102665E+00 -1.52854059E-01  7.26640676E+00
  15   15   15     O    8   --   9.59734484E+01  9.21915406E+00 -2.68915554E+00  7.29605690E+00
  16   16   16     O    8   --   1.06505375E+02  9.20670046E+00 -1.37480337E+00  7.29519788E+00
  17   17   17     O    8   --   9.93085525E+01  9.24806988E+00  1.30598368E+00  7.29998502E+00
  18   18   18     O    8   --   9.30203621E+01  9.41607870E+00 -6.74928919E-02  7.29332384E+00
  19   19   19     O    8   --   9.66039748E+01  9.28146903E+00  2.00994395E-01  7.30352993E+00
  20   20   20     O    8   --   9.34085977E+01  9.30374439E+00 -2.87977334E+00  7.30819379E+00
  21   21   21     Sn   50  --   1.64790700E+02  4.86317618E+01  1.51647306E+00  1.26049235E+01
  22   22   22     Sn   50  --   1.87333800E+02  4.67221623E+01 -2.22438117E-01  1.26025848E+01
  23   23   23     Sn   50  --   1.53494336E+02  5.92642095E+01  6.01279504E+00  1.26334365E+01
  24   24   24     Sn   50  --   1.58239090E+02  4.69448518E+01  1.00825158E+00  1.26416675E+01
  25   25   25     Sn   50  --   2.05988522E+02  4.77721215E+01 -6.08273968E-01  1.41044429E+01
  26   26   26     Sn   50  --   1.94770454E+02  6.62940932E+01 -6.63540531E+00  1.41130451E+01
  27   27   27     Sn   50  --   1.93419769E+02  4.87348313E+01  3.99355148E-01  1.40370718E+01
  28   28   28     Sn   50  --   1.97339504E+02  5.29858711E+01  2.88902033E+00  1.41312443E+01
  29   29   29     Sn   50  --   2.22683588E+02  4.82265212E+01  4.29607172E+00  1.39759629E+01
  30   30   30     Sn   50  --   2.19445691E+02  4.86321301E+01 -1.64915821E+00  1.39992598E+01
  31   31   31     Sn   50  --   2.13104520E+02  4.94153010E+01  2.48674004E-01  1.39898101E+01
  32   32   32     Sn   50  --   1.84572536E+02  4.74142497E+01 -9.74193257E-01  1.25986495E+01
  33   33   33     Sn   50  --   1.74751366E+02  4.60073137E+01  1.25009928E+00  1.27148579E+01
  34   34   34     Sn   50  --   1.60512304E+02  4.76765132E+01 -1.21943302E+00  1.25923773E+01
  35   35   35     Sn   50  --   1.63112442E+02  4.64988810E+01  1.11065678E+00  1.26499190E+01
  36   36   36     Sn   50  --   1.95056920E+02  4.71755323E+01 -8.96248582E-01  1.40505295E+01
  37   37   37     Sn   50  --   1.98644335E+02  6.46369288E+01 -2.68803530E+00  1.40451615E+01
  38   38   38     Sn   50  --   1.97782062E+02  4.90553305E+01  2.89016639E-01  1.40943306E+01
  39   39   39     Sn   50  --   1.97967426E+02  4.81045657E+01  1.41663722E+00  1.40941247E+01
  40   40   40     Sn   50  --   1.87026562E+02  5.00998036E+01  1.11559605E+00  1.40813681E+01
  41   41   41     Pb   82  --   2.27800097E+02  8.56810081E+01  8.11192099E-01  1.57886585E+01
  42   42   42     Pb   82  --   2.12195203E+02  9.98039692E+01 -6.34087683E+00  1.57861046E+01
  43   43   43     Pb   82  --   2.38265415E+02  7.50992688E+01  3.37444972E+00  1.58531823E+01
  44   44   44     Pb   82  --   1.90820277E+02  7.43571196E+01  2.14908031E+00  1.54463353E+01
------------------------------------------------------------------------------------------------
  Sum                            6.29112795E+03  1.50839817E+03  1.75277570E-11  4.56000008E+02
```

critic2 took 5.9 s, reading the grids included, with 16 threads (AMD EPYC).

The error bar is the size of the change in each element's mean. It covers the settings, but neither the functional nor the choice of how to divide space.

| Element | First run (e) | Lighter settings (e) | ± |
| --- | --- | --- | --- |
| Sn | +0.513 | +0.512 | 0.000 |
| Pb | +0.280 | +0.281 | 0.001 |
| C | +2.325 | +2.314 | 0.010 |
| O | -1.292 | -1.289 | 0.003 |

Hirshfeld's rule divides space otherwise. It shares the density at each point among the atoms in proportion to their free, neutral densities, and usually gives smaller charges. Here it was applied to the smooth valence density of the first run.

```
* Integrated atomic properties
# Integrable properties 1 to 4
# Id   cp   ncp   Name  Z   mult     Volume            Pop             Lap          electrons
  1    1    1      C    6   --   6.46131730E+01  5.77115902E+00  3.47282134E+00  3.77911036E+00
  2    2    2      C    6   --   6.60020725E+01  5.76483604E+00  3.55721297E+00  3.78441580E+00
  3    3    3      C    6   --   6.79939681E+01  5.80711680E+00  3.40300232E+00  3.79234082E+00
  4    4    4      C    6   --   6.47189626E+01  5.75270430E+00  3.51103139E+00  3.76878474E+00
  5    5    5      O    8   --   5.97276497E+01  8.19851150E+00 -2.38665886E+00  6.22721788E+00
  6    6    6      O    8   --   5.98975107E+01  8.24072310E+00 -2.36928356E+00  6.20960226E+00
  7    7    7      O    8   --   6.60969949E+01  8.30336415E+00 -2.32570518E+00  6.24079173E+00
  8    8    8      O    8   --   6.56439170E+01  8.24665799E+00 -2.31626381E+00  6.22409051E+00
  9    9    9      O    8   --   6.52389168E+01  8.21996768E+00 -2.33907353E+00  6.23918346E+00
  10   10   10     O    8   --   5.50570156E+01  8.17019941E+00 -2.45538181E+00  6.20442755E+00
  11   11   11     O    8   --   6.19559808E+01  8.36694408E+00 -2.33120824E+00  6.38102423E+00
  12   12   12     O    8   --   5.95397263E+01  8.39488450E+00 -2.47555024E+00  6.36442392E+00
  13   13   13     O    8   --   6.04244343E+01  8.19626300E+00 -2.40073817E+00  6.21163242E+00
  14   14   14     O    8   --   6.30862511E+01  8.28291498E+00 -2.31305589E+00  6.22310372E+00
  15   15   15     O    8   --   6.11675820E+01  8.22308286E+00 -2.38418445E+00  6.22280556E+00
  16   16   16     O    8   --   6.79855772E+01  8.22454023E+00 -2.19861151E+00  6.25360270E+00
  17   17   17     O    8   --   6.30747667E+01  8.22725788E+00 -2.35919746E+00  6.22687830E+00
  18   18   18     O    8   --   6.00201596E+01  8.21111656E+00 -2.32548921E+00  6.24035107E+00
  19   19   19     O    8   --   5.76256979E+01  8.43495460E+00 -2.47002421E+00  6.35392558E+00
  20   20   20     O    8   --   5.67577768E+01  8.49497543E+00 -2.48143485E+00  6.35834903E+00
  21   21   21     Sn   50  --   2.11961043E+02  4.77454409E+01  2.85561533E+00  1.36078251E+01
  22   22   22     Sn   50  --   2.34528771E+02  4.78707355E+01  2.90015195E+00  1.36060420E+01
  23   23   23     Sn   50  --   2.04160883E+02  4.78041501E+01  2.86941151E+00  1.36326176E+01
  24   24   24     Sn   50  --   2.09069866E+02  4.78539927E+01  2.74144574E+00  1.36212662E+01
  25   25   25     Sn   50  --   2.02155117E+02  4.81525848E+01  4.71587218E-02  1.40336273E+01
  26   26   26     Sn   50  --   1.90176777E+02  4.80257308E+01  4.06109091E-02  1.40307721E+01
  27   27   27     Sn   50  --   1.91182746E+02  5.25945356E+01  4.00766894E-02  1.40032075E+01
  28   28   28     Sn   50  --   1.91504141E+02  4.88252620E+01  6.79846505E-02  1.40405111E+01
  29   29   29     Sn   50  --   2.21497623E+02  8.51350453E+01  2.51676009E-02  1.40074304E+01
  30   30   30     Sn   50  --   2.16766060E+02  4.87552853E+01  7.83689524E-02  1.40049488E+01
  31   31   31     Sn   50  --   2.11363044E+02  5.76441078E+01  6.66213323E-02  1.40123540E+01
  32   32   32     Sn   50  --   2.36970878E+02  4.83495612E+01  2.79535908E+00  1.35583963E+01
  33   33   33     Sn   50  --   2.22502537E+02  4.77851777E+01  2.61327635E+00  1.36435070E+01
  34   34   34     Sn   50  --   2.05218856E+02  4.85078025E+01  3.03808044E+00  1.35991343E+01
  35   35   35     Sn   50  --   2.11149616E+02  4.79769136E+01  2.75776872E+00  1.36153282E+01
  36   36   36     Sn   50  --   1.92352280E+02  4.83640958E+01  4.60008498E-02  1.40082398E+01
  37   37   37     Sn   50  --   1.95686355E+02  4.82975890E+01  4.35541139E-02  1.40128279E+01
  38   38   38     Sn   50  --   1.93139310E+02  4.80925979E+01  5.44964577E-02  1.40297878E+01
  39   39   39     Sn   50  --   1.93193626E+02  4.85207701E+01  5.62127935E-02  1.40235388E+01
  40   40   40     Sn   50  --   1.85225589E+02  5.10794920E+01  2.71122422E-02  1.40253874E+01
  41   41   41     Pb   82  --   2.39107357E+02  7.72740097E+01  6.55892787E-02  1.59075213E+01
  42   42   42     Pb   82  --   2.23553861E+02  7.51572256E+01  1.25666498E-01  1.59233183E+01
  43   43   43     Pb   82  --   2.48742049E+02  7.68964443E+01 -5.17457138E-02  1.59499476E+01
  44   44   44     Pb   82  --   2.13291428E+02  8.69236961E+01  6.83808444E-01  1.57964072E+01
------------------------------------------------------------------------------------------------
  Sum                            6.29112795E+03  1.48916442E+03 -3.30767469E-09  4.56000005E+02
```

critic2 took 22.5 s, reading the grids included, with 16 threads (Intel(R) Xeon(R) Processor @ 2.80GHz).

| Element | Valence | Mean N | Hirshfeld charge (e) | Bader charge (e) |
| --- | --- | --- | --- | --- |
| Sn | 14 | 13.856 | +0.144 | +0.513 |
| Pb | 16 | 15.894 | +0.106 | +0.280 |
| C | 4 | 3.781 | +0.219 | +2.325 |
| O | 6 | 6.261 | -0.261 | -1.292 |

The nominal charges are oxidation states that were assumed with the composition, and not calculated, so they need not be this structure's. Against them the mean Bader charges are Sn +0.51 for +2 (26%), Pb +0.28 for +2 (14%), C +2.32 for -4 (the opposite sign) and O -1.29 for -2 (65%).

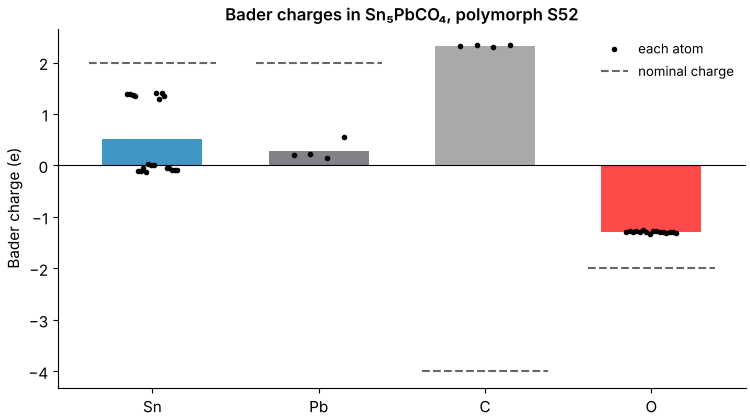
The Bader charge of each atom (dots) and each element's mean (bars), with the assumed nominal charges (dashed).

Neighbours are pairs with no third atom in the sphere that they span, and within 1.2 times either atom's nearest distance, with each distance scaled by the two covalent radii. A contact with under a fifth of the density of the densest one between the same elements is left out, as is one whose line dips twice. Along each pair's straight line the density of all electrons was interpolated, and its least value found. That lies close to the bond critical point of an unbent bond. It is low where closed shells touch, and higher where electrons are shared. Its place divides the distance into two radii.

| Pair | Distance (Å) | In the cell | Least density (e/Å³) | First radius (Å) | Second radius (Å) |
| --- | --- | --- | --- | --- | --- |
| C1–O12 | 1.259 | 1 | 2.602 | 0.42 | 0.84 |
| C4–O13 | 1.268 | 1 | 2.516 | 0.42 | 0.85 |
| C3–O14 | 1.269 | 1 | 2.520 | 0.42 | 0.85 |
| C2–O5 | 1.280 | 1 | 2.470 | 0.42 | 0.86 |
| C1–O2 | 1.282 | 1 | 2.442 | 0.42 | 0.86 |
| C4–O11 | 1.284 | 1 | 2.430 | 0.42 | 0.86 |
| C2–O3 | 1.288 | 1 | 2.405 | 0.43 | 0.86 |
| C3–O4 | 1.293 | 1 | 2.404 | 0.43 | 0.87 |
| C2–O1 | 1.298 | 1 | 2.369 | 0.43 | 0.87 |
| C3–O10 | 1.299 | 1 | 2.375 | 0.43 | 0.87 |
| C4–O9 | 1.304 | 1 | 2.343 | 0.44 | 0.86 |
| C1–O6 | 1.323 | 1 | 2.227 | 0.45 | 0.87 |
| Sn3–O7 | 2.025 | 1 | 0.722 | 1.03 | 0.99 |
| Sn4–O7 | 2.034 | 1 | 0.706 | 1.04 | 1.00 |
| Sn15–O15 | 2.061 | 1 | 0.674 | 1.05 | 1.01 |
| Sn2–O8 | 2.067 | 1 | 0.658 | 1.05 | 1.01 |
| Sn12–O16 | 2.070 | 1 | 0.657 | 1.06 | 1.01 |
| Sn1–O8 | 2.104 | 1 | 0.611 | 1.07 | 1.03 |
| Sn1–O16 | 2.108 | 1 | 0.601 | 1.08 | 1.03 |
| Sn14–O15 | 2.111 | 1 | 0.601 | 1.08 | 1.03 |
| Sn2–O15 | 2.117 | 1 | 0.591 | 1.08 | 1.04 |
| Sn13–O16 | 2.149 | 1 | 0.557 | 1.10 | 1.05 |
| Sn13–O8 | 2.166 | 1 | 0.529 | 1.10 | 1.06 |
| Sn15–O11 | 2.193 | 1 | 0.478 | 1.12 | 1.07 |
| Sn15–O10 | 2.199 | 1 | 0.507 | 1.10 | 1.10 |
| Sn4–O2 | 2.209 | 1 | 0.481 | 1.13 | 1.08 |
| Sn4–O3 | 2.211 | 1 | 0.447 | 1.13 | 1.08 |
| Sn14–O6 | 2.219 | 1 | 0.475 | 1.11 | 1.11 |
| Sn3–O4 | 2.221 | 1 | 0.473 | 1.13 | 1.09 |
| Sn14–O1 | 2.241 | 1 | 0.457 | 1.14 | 1.10 |
| Sn3–O9 | 2.272 | 1 | 0.424 | 1.14 | 1.14 |
| Sn2–O13 | 2.276 | 1 | 0.390 | 1.16 | 1.12 |
| Sn1–O6 | 2.303 | 1 | 0.374 | 1.17 | 1.13 |
| Sn12–O5 | 2.355 | 1 | 0.332 | 1.20 | 1.15 |
| Sn12–O14 | 2.390 | 1 | 0.309 | 1.22 | 1.17 |
| Sn12–O9 | 2.409 | 1 | 0.301 | 1.23 | 1.18 |
| Pb4–O7 | 2.509 | 1 | 0.298 | 1.33 | 1.18 |
| Sn18–Sn5 | 2.951 | 1 | 0.285 | 1.51 | 1.45 |
| Sn10–Sn16 | 3.006 | 1 | 0.253 | 1.47 | 1.53 |
| Sn19–Sn5 | 3.007 | 1 | 0.260 | 1.50 | 1.50 |
| Sn11–Sn17 | 3.017 | 1 | 0.247 | 1.51 | 1.51 |
| Sn17–Sn5 | 3.021 | 1 | 0.255 | 1.51 | 1.51 |
| Sn10–Sn7 | 3.030 | 1 | 0.251 | 1.48 | 1.55 |
| Sn11–Sn8 | 3.033 | 1 | 0.254 | 1.49 | 1.55 |
| Sn10–Sn20 | 3.036 | 1 | 0.245 | 1.49 | 1.55 |
| Sn11–Sn16 | 3.037 | 1 | 0.248 | 1.49 | 1.55 |
| Sn7–Sn9 | 3.039 | 1 | 0.246 | 1.55 | 1.49 |
| Sn20–Sn9 | 3.044 | 1 | 0.248 | 1.55 | 1.49 |
| Sn17–Sn9 | 3.075 | 1 | 0.226 | 1.54 | 1.54 |
| Sn6–Sn9 | 3.077 | 1 | 0.228 | 1.54 | 1.54 |
| Sn13–Sn5 | 3.095 | 1 | 0.228 | 1.49 | 1.61 |
| Sn11–Sn6 | 3.108 | 1 | 0.217 | 1.55 | 1.55 |
| Sn18–Sn8 | 3.119 | 1 | 0.217 | 1.56 | 1.56 |
| Sn19–Sn20 | 3.148 | 1 | 0.202 | 1.57 | 1.57 |
| Sn10–Sn19 | 3.177 | 1 | 0.196 | 1.59 | 1.59 |
| Sn16–Sn5 | 3.222 | 1 | 0.179 | 1.61 | 1.61 |
| Sn18–Sn20 | 3.242 | 1 | 0.178 | 1.62 | 1.62 |
| Sn5–Sn7 | 3.326 | 1 | 0.151 | 1.66 | 1.66 |
| Sn16–Sn17 | 3.345 | 1 | 0.154 | 1.67 | 1.67 |
| Sn17–Sn20 | 3.347 | 1 | 0.151 | 1.67 | 1.67 |
| Sn6–Sn7 | 3.362 | 1 | 0.151 | 1.68 | 1.68 |
| Sn17–Sn7 | 3.392 | 1 | 0.146 | 1.70 | 1.70 |
| Sn16–Sn6 | 3.423 | 1 | 0.139 | 1.71 | 1.71 |
| Sn10–Sn5 | 3.439 | 1 | 0.130 | 1.72 | 1.72 |
| Sn16–Sn20 | 3.441 | 1 | 0.135 | 1.72 | 1.72 |
| Sn6–Sn8 | 3.465 | 1 | 0.124 | 1.73 | 1.73 |
| Sn11–Sn4 | 3.474 | 1 | 0.112 | 1.77 | 1.70 |
| Sn18–Sn6 | 3.474 | 1 | 0.125 | 1.74 | 1.74 |
| Sn18–Sn19 | 3.478 | 1 | 0.123 | 1.74 | 1.74 |
| Sn20–Sn7 | 3.521 | 1 | 0.123 | 1.76 | 1.76 |
| Sn16–Sn7 | 3.532 | 1 | 0.116 | 1.77 | 1.77 |
| Sn11–Sn20 | 3.555 | 1 | 0.105 | 1.74 | 1.81 |
| Sn10–Sn12 | 3.556 | 1 | 0.100 | 1.85 | 1.71 |
| Sn19–Sn6 | 3.562 | 1 | 0.112 | 1.78 | 1.78 |
| Sn8–Pb2 | 3.084 | 1 | 0.236 | 1.51 | 1.57 |
| Sn18–Pb3 | 3.108 | 1 | 0.227 | 1.55 | 1.55 |
| Sn19–Pb3 | 3.132 | 1 | 0.216 | 1.57 | 1.57 |
| Sn8–Pb1 | 3.150 | 1 | 0.218 | 1.57 | 1.57 |
| Sn6–Pb3 | 3.156 | 1 | 0.215 | 1.58 | 1.58 |
| Sn7–Pb1 | 3.166 | 1 | 0.207 | 1.58 | 1.58 |
| Sn8–Pb4 | 3.182 | 1 | 0.202 | 1.56 | 1.62 |
| Sn19–Pb2 | 3.188 | 1 | 0.207 | 1.59 | 1.59 |
| Sn18–Pb1 | 3.191 | 1 | 0.187 | 1.56 | 1.63 |
| Sn16–Pb1 | 3.197 | 1 | 0.197 | 1.60 | 1.60 |
| Sn17–Pb2 | 3.223 | 1 | 0.187 | 1.61 | 1.61 |
| Sn20–Pb2 | 3.288 | 1 | 0.165 | 1.64 | 1.64 |
| Sn16–Pb3 | 3.347 | 1 | 0.147 | 1.67 | 1.67 |
| Sn20–Pb4 | 3.349 | 1 | 0.148 | 1.67 | 1.67 |
| Sn6–Pb2 | 3.365 | 1 | 0.146 | 1.72 | 1.65 |
| Sn18–Pb4 | 3.367 | 1 | 0.148 | 1.72 | 1.65 |
| Sn6–Pb4 | 3.463 | 1 | 0.133 | 1.77 | 1.70 |
| Sn19–Pb1 | 3.513 | 1 | 0.115 | 1.76 | 1.76 |
| Sn7–Pb3 | 3.521 | 1 | 0.115 | 1.76 | 1.76 |
| Sn17–Pb4 | 3.592 | 1 | 0.100 | 1.83 | 1.76 |
| Sn15–Pb4 | 3.643 | 1 | 0.091 | 1.82 | 1.82 |
| Sn3–Pb2 | 3.652 | 1 | 0.092 | 1.83 | 1.83 |
| Pb1–Pb3 | 3.546 | 1 | 0.110 | 1.77 | 1.77 |
| Pb2–Pb4 | 3.643 | 1 | 0.099 | 1.82 | 1.82 |

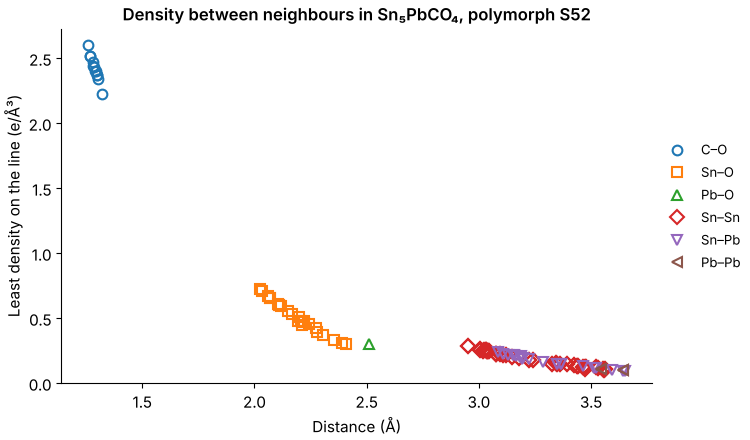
The least electron density on the straight line between each pair of neighbours, against their distance.

This is the density in e/Å³ along the densest contact of each pair of elements, against the share of the way from the first atom to the second.

| Share | C–O, 1.26 Å | Sn–O, 2.02 Å | Pb–O, 2.51 Å | Sn–Sn, 2.95 Å | Sn–Pb, 3.08 Å | Pb–Pb, 3.55 Å |
| --- | --- | --- | --- | --- | --- | --- |
| 0.15 | 15 | 33.4 | 31.1 | 17.8 | 15.9 | 11.4 |
| 0.20 | 5.49 | 21.9 | 13.8 | 6.53 | 5.35 | 3.65 |
| 0.25 | 3.15 | 12.1 | 6.21 | 2.23 | 1.79 | 1.28 |
| 0.30 | 2.65 | 5.76 | 2.78 | 0.91 | 0.755 | 0.552 |
| 0.35 | 2.61 | 2.72 | 1.32 | 0.499 | 0.429 | 0.285 |
| 0.40 | 2.7 | 1.41 | 0.698 | 0.353 | 0.303 | 0.172 |
| 0.45 | 2.86 | 0.884 | 0.423 | 0.297 | 0.25 | 0.124 |
| 0.50 | 3.09 | 0.727 | 0.313 | 0.286 | 0.236 | 0.11 |
| 0.55 | 3.4 | 0.767 | 0.305 | 0.305 | 0.259 | 0.124 |
| 0.60 | 3.82 | 0.96 | 0.384 | 0.368 | 0.341 | 0.172 |
| 0.65 | 4.37 | 1.34 | 0.574 | 0.519 | 0.541 | 0.284 |
| 0.70 | 5.05 | 1.97 | 0.962 | 0.93 | 1.05 | 0.551 |
| 0.75 | 5.87 | 2.96 | 1.7 | 2.23 | 2.47 | 1.28 |
| 0.80 | 7.27 | 4.38 | 2.99 | 6.52 | 6.63 | 3.65 |
| 0.85 | 14.1 | 6.16 | 5.03 | 17.8 | 17.5 | 11.4 |

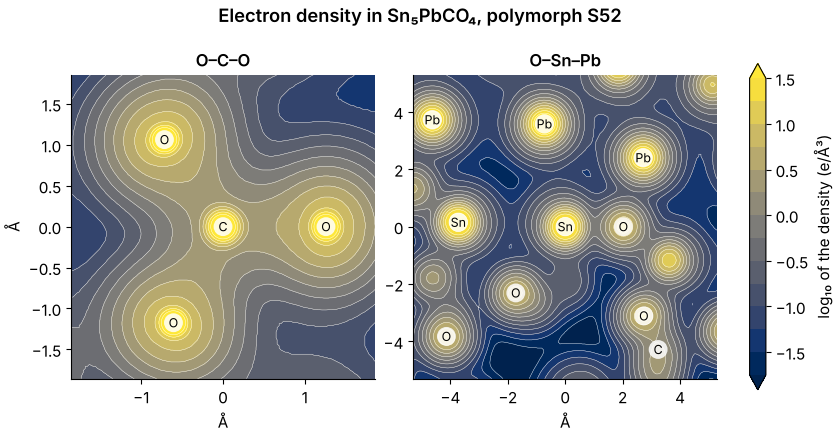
The density of all electrons in planes through O–C–O and O–Sn–Pb, with contours a quarter of a decade apart. Atoms within 0.35 Å of a plane are labelled.

The electron localisation function, ELF, is near 1 where electrons pair, 0.5 in a uniform gas, and near 0 between closed shells. It was found from the smooth valence orbitals on a grid of 48×54×90 points, so it is only qualitative near a nucleus, and means nothing inside the cores. These are its values along the same lines.

| Share | C–O | Sn–O | Pb–O | Sn–Sn | Sn–Pb | Pb–Pb |
| --- | --- | --- | --- | --- | --- | --- |
| 0.25 | 0.51 | 0.03 | 0.15 | 0.24 | 0.28 | 0.39 |
| 0.30 | 0.68 | 0.09 | 0.24 | 0.33 | 0.36 | 0.43 |
| 0.35 | 0.80 | 0.17 | 0.35 | 0.34 | 0.37 | 0.36 |
| 0.40 | 0.86 | 0.23 | 0.36 | 0.38 | 0.42 | 0.31 |
| 0.45 | 0.88 | 0.25 | 0.24 | 0.51 | 0.47 | 0.23 |
| 0.50 | 0.87 | 0.29 | 0.14 | 0.59 | 0.44 | 0.19 |
| 0.55 | 0.85 | 0.40 | 0.17 | 0.55 | 0.37 | 0.23 |
| 0.60 | 0.81 | 0.60 | 0.36 | 0.44 | 0.34 | 0.30 |
| 0.65 | 0.74 | 0.77 | 0.62 | 0.39 | 0.40 | 0.35 |
| 0.70 | 0.65 | 0.82 | 0.79 | 0.36 | 0.41 | 0.43 |
| 0.75 | 0.53 | 0.81 | 0.85 | 0.26 | 0.27 | 0.39 |

| Pair | Mean ELF where the density is least |
| --- | --- |
| C–O | 0.78 |
| Sn–O | 0.23 |
| Pb–O | 0.14 |
| Sn–Sn | 0.40 |
| Sn–Pb | 0.33 |
| Pb–Pb | 0.19 |

Its maxima above 0.6 that lie over 0.45 Å from every nucleus mark bonding pairs, lone pairs, or the closed outer shell of an anion or a cation. One this close to a heavy atom can lie inside its core. In a void with almost no density the function is unreliable. Those over 0.5 Å beyond the nearest atom's covalent radius aren't listed. This is the highest beside each site.

| Nearest site | ELF | Fractional position | Distance (Å) | Next nearest | Its distance (Å) |
| --- | --- | --- | --- | --- | --- |
| O1 | 0.91 | 0.750 0.074 0.900 | 0.62 | C2 | 1.63 |
| O13 | 0.90 | 0.208 0.722 0.889 | 0.65 | C4 | 1.59 |
| O10 | 0.90 | 0.000 0.000 0.011 | 0.59 | C3 | 1.61 |
| O14 | 0.90 | 0.896 0.222 0.000 | 0.60 | C3 | 1.59 |
| O2 | 0.90 | 0.708 0.556 0.989 | 0.60 | C1 | 1.62 |
| O5 | 0.90 | 0.771 0.296 0.833 | 0.57 | C2 | 1.54 |
| O3 | 0.90 | 0.542 0.204 0.022 | 0.61 | C2 | 1.55 |
| O12 | 0.90 | 0.646 0.611 0.178 | 0.57 | C1 | 1.60 |
| O11 | 0.90 | 0.125 0.630 0.122 | 0.62 | C4 | 1.69 |
| O4 | 0.90 | 0.229 0.111 0.122 | 0.64 | C3 | 1.61 |
| O9 | 0.89 | 0.146 0.500 0.956 | 0.61 | C4 | 1.69 |
| O6 | 0.88 | 0.792 0.778 0.967 | 0.64 | C1 | 1.66 |
| C4 | 0.88 | 0.146 0.593 0.000 | 0.59 | O9 | 0.72 |
| C2 | 0.88 | 0.708 0.278 0.900 | 0.62 | O5 | 0.67 |
| C1 | 0.87 | 0.708 0.611 0.044 | 0.61 | O2 | 0.69 |
| O15 | 0.87 | 0.438 0.833 0.044 | 0.60 | Sn15 | 2.15 |
| C3 | 0.87 | 0.125 0.148 0.078 | 0.62 | O4 | 0.71 |
| O8 | 0.87 | 0.562 0.833 0.811 | 0.59 | Sn2 | 2.22 |
| O7 | 0.87 | 0.396 0.481 0.144 | 0.63 | Sn3 | 2.24 |
| Sn2 | 0.86 | 0.312 0.130 0.867 | 1.56 | O15 | 3.03 |
| O16 | 0.86 | 0.854 0.630 0.800 | 0.66 | Sn12 | 2.16 |
| Sn12 | 0.84 | 0.188 0.352 0.833 | 1.54 | O14 | 2.88 |
| Sn1 | 0.81 | 0.979 0.981 0.822 | 1.48 | O13 | 2.80 |
| Sn13 | 0.81 | 0.396 0.481 0.878 | 1.51 | O9 | 2.56 |
| Sn14 | 0.79 | 0.750 0.981 0.178 | 1.45 | Sn9 | 2.90 |
| Sn3 | 0.75 | 0.958 0.370 0.211 | 1.45 | Pb2 | 2.75 |
| Sn4 | 0.75 | 0.771 0.222 0.178 | 1.45 | O14 | 2.73 |
| Sn15 | 0.70 | 0.271 0.852 0.244 | 1.40 | Sn20 | 2.74 |
| Sn9 | 0.69 | 0.938 0.056 0.233 | 1.52 | O4 | 2.73 |
| Sn11 | 0.69 | 0.417 0.074 0.244 | 1.46 | O4 | 2.69 |
| Sn10 | 0.67 | 0.229 0.685 0.756 | 1.47 | O13 | 2.62 |
| Sn5 | 0.63 | 0.604 0.648 0.733 | 1.41 | Sn13 | 1.73 |

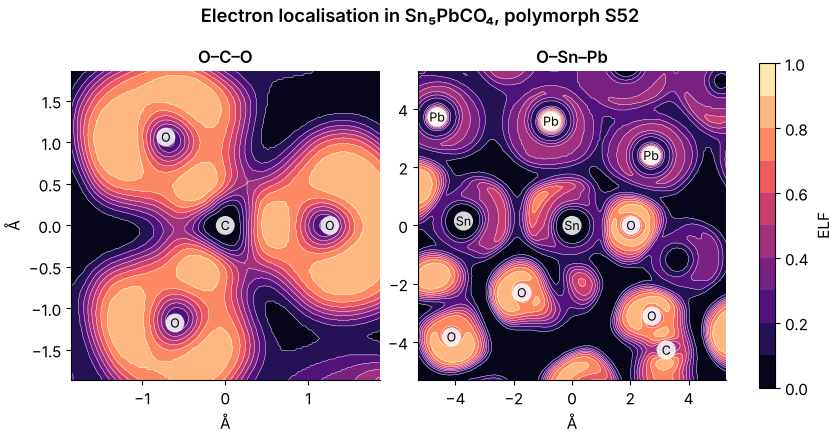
The electron localisation function of the valence electrons in planes through O–C–O and O–Sn–Pb. Atoms within 0.35 Å of a plane are labelled, and values inside their cores mean nothing. Any specks or ragged edges where the density is low are numerical noise.

VASP averages an electron's electrostatic energy in the smooth density over a small sphere round each nucleus. Between atoms of one element, a lower energy tends to bind the core electrons more tightly. It isn't a core level, which also feels exchange and correlation, and the true shape of the atom's own shells inside its sphere. So calculated core levels can split by more or less. These are VASP's values in eV, with the atoms in order of atomic number.

```
 average (electrostatic) potential at core
       1-121.9953       2-121.8940       3-121.9546       4-122.1871       5-121.5418
       6-121.7553       7-121.3968       8-121.6819       9-121.3748      10-121.9683
      11-120.1728      12-120.3761      13-121.9310      14-121.7363      15-121.7942
      16-121.2433      17-121.7000      18-121.3905      19-120.6721      20-120.4499
      21 -82.2551      22 -82.2688      23 -82.3037      24 -82.3283      25 -81.8043
      26 -82.0014      27 -82.0894      28 -81.9795      29 -81.9302      30 -81.8768
      31 -81.8961      32 -82.6102      33 -82.0999      34 -82.4589      35 -82.4962
      36 -82.0616      37 -82.0502      38 -82.0076      39 -81.9955      40 -82.0311
      41 -57.3992      42 -57.3408      43 -57.2872      44 -57.5347
```

| Site | Energy at the core (eV) | Below the element's mean (eV) | Madelung potential of the Bader charges (V) | Of the nominal charges (V) |
| --- | --- | --- | --- | --- |
| Sn1 | -82.255 | +0.13 | -16.70 | -64.72 |
| Sn2 | -82.269 | +0.14 | -16.00 | -79.50 |
| Sn3 | -82.304 | +0.18 | -13.29 | -71.75 |
| Sn4 | -82.328 | +0.20 | -13.55 | -73.39 |
| Sn5 | -81.804 | -0.32 | +0.15 | +41.49 |
| Sn6 | -82.001 | -0.13 | +2.19 | +57.40 |
| Sn7 | -82.089 | -0.04 | +0.74 | +59.35 |
| Sn8 | -81.980 | -0.15 | +2.34 | +55.76 |
| Sn9 | -81.930 | -0.20 | +1.90 | +33.19 |
| Sn10 | -81.877 | -0.25 | – | +34.66 |
| Sn11 | -81.896 | -0.23 | +1.38 | +34.61 |
| Sn12 | -82.610 | +0.48 | -14.88 | -71.71 |
| Sn13 | -82.100 | -0.03 | -15.48 | -67.52 |
| Sn14 | -82.459 | +0.33 | -14.07 | -92.97 |
| Sn15 | -82.496 | +0.37 | -13.18 | -69.83 |
| Sn16 | -82.062 | -0.07 | +0.67 | +59.73 |
| Sn17 | -82.050 | -0.08 | +1.36 | +54.74 |
| Sn18 | -82.008 | -0.12 | +1.47 | +60.27 |
| Sn19 | -81.996 | -0.13 | +1.06 | +57.49 |
| Sn20 | -82.031 | -0.10 | +1.89 | +59.54 |
| Pb1 | -57.399 | +0.01 | -1.09 | +31.90 |
| Pb2 | -57.341 | -0.05 | -0.06 | +25.58 |
| Pb3 | -57.287 | -0.10 | +0.24 | +33.01 |
| Pb4 | -57.535 | +0.14 | -3.83 | +12.12 |
| C1 | -121.995 | -0.01 | -36.99 | -82.12 |
| C2 | -121.894 | -0.11 | -36.25 | -76.75 |
| C3 | -121.955 | -0.05 | -33.70 | -79.06 |
| C4 | -122.187 | +0.18 | -37.43 | -86.99 |
| O1 | -121.542 | +0.22 | +16.53 | -83.34 |
| O2 | -121.755 | +0.43 | +15.27 | -94.42 |
| O3 | -121.397 | +0.07 | +16.85 | -89.19 |
| O4 | -121.682 | +0.36 | +18.32 | -72.24 |
| O5 | -121.375 | +0.05 | +17.08 | -61.30 |
| O6 | -121.968 | +0.64 | +14.56 | -95.43 |
| O7 | -120.173 | -1.15 | +11.14 | -22.52 |
| O8 | -120.376 | -0.95 | +9.93 | -24.93 |
| O9 | -121.931 | +0.61 | +16.23 | -93.03 |
| O10 | -121.736 | +0.41 | +17.64 | -88.68 |
| O11 | -121.794 | +0.47 | +17.08 | -82.93 |
| O12 | -121.243 | -0.08 | +17.70 | -59.33 |
| O13 | -121.700 | +0.38 | +16.56 | -79.92 |
| O14 | -121.391 | +0.07 | +18.78 | -96.96 |
| O15 | -120.672 | -0.65 | +11.01 | -60.07 |
| O16 | -120.450 | -0.87 | +9.75 | -27.20 |

The Madelung potentials are Ewald sums over point charges at the other nuclei. A higher one binds electrons more tightly, but it leaves out the atom's own charge and the shapes of its neighbours, so it need not follow small shifts. Their energy, E = ½ Σ qV, is -9.26 eV per atom with the Bader charges and 43.20 with the nominal ones.
